# Bound pairs of defects: Na13Li5Cu4Ag2Cl24, polymorph F3

The nominal charges in Na13Li5Cu4Ag2Cl24 are Na +1, Li +1, Cu +1, Ag +1 and Cl -1.

Defects of opposite charge attract, and two antisites that undo each other can sit side by side. So the cheapest neutral exchanges or pairs of vacancies were put in one cell and relaxed, the first on its chosen site and the second on the nearest site of its kind. A vacancy near its own interstitial wasn't tried. Such a pair may heal, but where it doesn't it can be much cheaper than the two apart. Such a cell is neutral, but its dipole still meets its images. That is taken away as for two point charges, of the size that the two have when apart, in the static permittivity, and half of it joins the error bar, taken at their nominal charges if those are larger.

The supercell of 96 atoms, the settings of VASP's r²SCAN+rVV10, the formation energy and the crystal's chemical potentials are those of the native point defects. There the perfect cell's energy was −718.4919 eV, and HSE06's band edges gave E_v = 1.532 eV and a gap of 3.66 eV.

## The Ag-on-Na antisite with the Na-on-Ag antisite

The two sites are 3.82 Å apart in the perfect crystal. VASP printed this energy after each step of the relaxation, in eV, and then these last iterations.

```
   1 F= -.71835407E+03 E0= -.71835407E+03  d E =-.158940E-29
   1 F= -.71839360E+03 E0= -.71839360E+03  d E =-.718394E+03
   2 F= -.71840464E+03 E0= -.71840464E+03  d E =-.718405E+03
   3 F= -.71841150E+03 E0= -.71841150E+03  d E =-.718412E+03
   4 F= -.71841374E+03 E0= -.71841374E+03  d E =-.718414E+03
   5 F= -.71841471E+03 E0= -.71841471E+03  d E =-.718415E+03
   6 F= -.71841582E+03 E0= -.71841582E+03  d E =-.718416E+03
   1 F= -.71841654E+03 E0= -.71841654E+03  d E =-.367482E-28

       N       E                     dE             d eps       ncg     rms          rms(c)
...
DAV:   3    -0.718416855237E+03    0.25403E-01   -0.86400E-02   888   0.828E-01    0.414E-01
DAV:   4    -0.718417205550E+03   -0.35031E-03   -0.50423E-02   928   0.520E-01    0.329E-01
DAV:   5    -0.718417240880E+03   -0.35331E-04   -0.66135E-03   912   0.323E-01    0.304E-01
DAV:   6    -0.718416952623E+03    0.28826E-03   -0.47121E-04   456   0.112E-01    0.178E-01
DAV:   7    -0.718416617086E+03    0.33554E-03   -0.22680E-03   800   0.192E-01    0.136E-01
DAV:   8    -0.718416539814E+03    0.77272E-04   -0.42388E-04   456   0.752E-02
   1 F= -.71841654E+03 E0= -.71841654E+03  d E =-.367482E-28

  free  energy   TOTEN  =      -718.41653981 eV
  energy  without entropy=     -718.41653981  energy(sigma->0) =     -718.41653981
```

With the other k-point the same atoms gave this.

```
   1 F= -.71837585E+03 E0= -.71837585E+03  d E =-.696598E-14
```

Among the native defects, the two relaxed states gave these values.

| State | E_defect − E_perfect (eV) | Far atoms' constant (V) | E_corr (eV) | E_f against the pure elements, at E_F = 0 (eV) |
|---|---|---|---|---|
| Ag-on-Na antisite at 0 | −14.756 | 0.000 | 0.000 | 3.02 |
| Na-on-Ag antisite at 0 | 14.731 | 0.000 | 0.000 | −3.04 |

The pair's cell lies −718.4165 − (−718.4919) = 0.075 eV from the perfect one, and its largest force ended at 0.020 eV/Å. The relaxation and the second sampling of k took 19 min of wall time on 16 CPU cores. Far apart the two are cheapest at charges 0 and 0, where they cost (−14.756) + (0.000) + (14.731) + (0.000) = −0.025 eV, counting each one's difference and its correction. Their binding energy is −0.025 − (0.075) = −0.10 ± 0.01 eV, where a positive value means that they attract. The error bar covers the k-points, the corrections and the three relaxations, and leaves out strain between images and the functional. An exchange adds and removes nothing, so the pair costs 0.08 eV under any conditions.

## The Ag-on-Li antisite with the Li-on-Ag antisite

The two sites are 3.64 Å apart in the perfect crystal. VASP printed this energy after each step of the relaxation, in eV, and then these last iterations.

```
   1 F= -.71805422E+03 E0= -.71805422E+03  d E =-.927466E-27
   1 F= -.71839786E+03 E0= -.71839786E+03  d E =-.718398E+03
   2 F= -.71845718E+03 E0= -.71845718E+03  d E =-.718457E+03
   3 F= -.71847149E+03 E0= -.71847149E+03  d E =-.718471E+03
   4 F= -.71847702E+03 E0= -.71847702E+03  d E =-.718477E+03
   5 F= -.71847641E+03 E0= -.71847641E+03  d E =-.718476E+03
   6 F= -.71848178E+03 E0= -.71848178E+03  d E =-.718482E+03
   1 F= -.71848259E+03 E0= -.71848259E+03  d E =-.851407E-22

       N       E                     dE             d eps       ncg     rms          rms(c)
...
DAV:   3    -0.718484555694E+03    0.84018E-01   -0.27461E-01   952   0.149E+00    0.920E-01
DAV:   4    -0.718484488906E+03    0.66788E-04   -0.17264E-01   928   0.104E+00    0.617E-01
DAV:   5    -0.718485164214E+03   -0.67531E-03   -0.30223E-02   928   0.824E-01    0.620E-01
DAV:   6    -0.718484025973E+03    0.11382E-02   -0.28749E-03   872   0.233E-01    0.339E-01
DAV:   7    -0.718482779923E+03    0.12460E-02   -0.48819E-03   704   0.246E-01    0.134E-01
DAV:   8    -0.718482590078E+03    0.18984E-03   -0.96739E-04   608   0.136E-01
   1 F= -.71848259E+03 E0= -.71848259E+03  d E =-.851407E-22

  free  energy   TOTEN  =      -718.48259008 eV
  energy  without entropy=     -718.48259008  energy(sigma->0) =     -718.48259008
```

With the other k-point the same atoms gave this.

```
   1 F= -.71843867E+03 E0= -.71843867E+03  d E =-.178760E-38
```

Among the native defects, the two relaxed states gave these values.

| State | E_defect − E_perfect (eV) | Far atoms' constant (V) | E_corr (eV) | E_f against the pure elements, at E_F = 0 (eV) |
|---|---|---|---|---|
| Ag-on-Li antisite at 0 | −15.847 | 0.000 | 0.000 | 2.88 |
| Li-on-Ag antisite at 0 | 15.837 | 0.000 | 0.000 | −2.89 |

The pair's cell lies −718.4826 − (−718.4919) = 0.009 eV from the perfect one, and its largest force ended at 0.021 eV/Å. The relaxation and the second sampling of k took 36 min of wall time on 16 CPU cores. Far apart the two are cheapest at charges 0 and 0, where they cost (−15.847) + (0.000) + (15.837) + (0.000) = −0.009 eV, counting each one's difference and its correction. Their binding energy is −0.009 − (0.009) = −0.02 ± 0.01 eV, where a positive value means that they attract. The error bar covers the k-points, the corrections and the three relaxations, and leaves out strain between images and the functional. An exchange adds and removes nothing, so the pair costs 0.01 eV under any conditions.

## The Li-on-Na antisite with the Na-on-Li antisite

The two sites are 3.90 Å apart in the perfect crystal. VASP printed this energy after each step of the relaxation, in eV, and then these last iterations.

```
   1 F= -.71817079E+03 E0= -.71817079E+03  d E =-.190267E-19
   1 F= -.71836993E+03 E0= -.71836993E+03  d E =-.718370E+03
   2 F= -.71843260E+03 E0= -.71843260E+03  d E =-.718433E+03
   3 F= -.71844027E+03 E0= -.71844027E+03  d E =-.718440E+03
   4 F= -.71844340E+03 E0= -.71844340E+03  d E =-.718443E+03
   5 F= -.71844617E+03 E0= -.71844617E+03  d E =-.718446E+03
   1 F= -.71844749E+03 E0= -.71844749E+03  d E =-.689630E-14

       N       E                     dE             d eps       ncg     rms          rms(c)
...
DAV:   3    -0.718447723518E+03    0.40630E-01   -0.14122E-01   960   0.101E+00    0.515E-01
DAV:   4    -0.718448442625E+03   -0.71911E-03   -0.68719E-02   928   0.679E-01    0.468E-01
DAV:   5    -0.718448609918E+03   -0.16729E-03   -0.89602E-03   912   0.414E-01    0.389E-01
DAV:   6    -0.718448093174E+03    0.51674E-03   -0.66340E-04   512   0.131E-01    0.221E-01
DAV:   7    -0.718447639093E+03    0.45408E-03   -0.38456E-03   768   0.205E-01    0.170E-01
DAV:   8    -0.718447493825E+03    0.14527E-03   -0.48658E-04   440   0.110E-01
   1 F= -.71844749E+03 E0= -.71844749E+03  d E =-.689630E-14

  free  energy   TOTEN  =      -718.44749382 eV
  energy  without entropy=     -718.44749382  energy(sigma->0) =     -718.44749382
```

With the other k-point the same atoms gave this.

```
   1 F= -.71840566E+03 E0= -.71840566E+03  d E =-.449012E-35
```

Among the native defects, the two relaxed states gave these values.

| State | E_defect − E_perfect (eV) | Far atoms' constant (V) | E_corr (eV) | E_f against the pure elements, at E_F = 0 (eV) |
|---|---|---|---|---|
| Li-on-Na antisite at 0 | 1.089 | 0.000 | 0.000 | 0.14 |
| Na-on-Li antisite at 0 | −1.084 | 0.000 | 0.000 | −0.13 |

The pair's cell lies −718.4475 − (−718.4919) = 0.044 eV from the perfect one, and its largest force ended at 0.029 eV/Å. The relaxation and the second sampling of k took 13 min of wall time on 16 CPU cores. Far apart the two are cheapest at charges 0 and 0, where they cost (1.089) + (0.000) + (−1.084) + (0.000) = 0.005 eV, counting each one's difference and its correction. Their binding energy is 0.005 − (0.044) = −0.04 ± 0.01 eV, where a positive value means that they attract. The error bar covers the k-points, the corrections and the three relaxations, and leaves out strain between images and the functional. An exchange adds and removes nothing, so the pair costs 0.04 eV under any conditions.

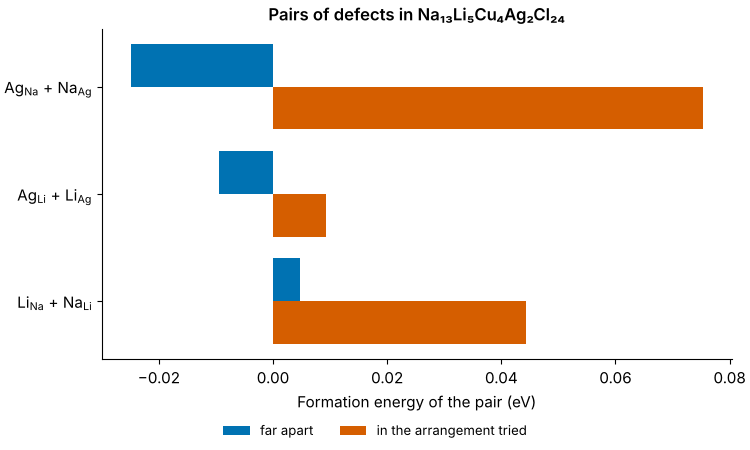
Each neutral pair's formation energy with its two defects far apart, and with the second on the nearest site of its kind to the first one's chosen site, which needn't be the closest pair in the crystal. The difference is their binding energy. A subscript is the site.

One arrangement of each pair was tried: the first defect on its chosen site, and the second on the nearest to that, which needn't be its own best. Another may bind more strongly.
